# The orderings of LiLaYGe3Se9Cl on framework F2

The nominal charges in LiLaYGe3Se9Cl are Li +1, La +3, Y +3, Ge +4, Se -2 and Cl -1. This lists ways in which its elements can be arranged on one framework, each relaxed, atoms and cell together. These energies come from a learned interatomic potential, not from DFT, and are for static structures at zero pressure.

Framework F2 was taken from state S4. In its cell of 64 atoms, Y and La share sites, which gives 70 arrangements. With the shared sites taken as alike it has space group P1, and 1 symmetry operations map the cell on itself. Symmetry leaves 70 distinct ones, and all were relaxed.

The mean cell, in Å and degrees: a 12.067, b 12.056, c 15.223, α 89.9, β 89.6, γ 61.6
Its other atoms, in fractional coordinates:
Li 0.040 0.891 0.702
Li 0.887 0.183 0.654
Li 0.720 0.612 0.566
Li 0.943 0.970 0.523
Ge 0.472 0.990 0.190
Ge 0.477 0.990 0.441
Ge 0.003 0.527 0.693
Ge 0.004 0.521 0.941
Ge 0.534 0.461 0.191
Ge 0.542 0.455 0.439
Ge 0.493 0.985 0.687
Ge 0.476 0.989 0.938
Ge 0.002 0.522 0.192
Ge 0.002 0.525 0.440
Ge 0.542 0.451 0.689
Ge 0.536 0.460 0.940
Se 0.033 0.384 0.816
Se 0.609 0.963 0.315
Se 0.413 0.585 0.065
Se 0.414 0.585 0.317
Se 0.606 0.996 0.559
Se 0.036 0.388 0.569
Se 0.281 0.173 0.443
Se 0.283 0.175 0.192
Se 0.421 0.833 0.446
Se 0.441 0.816 0.193
Se 0.739 0.438 0.689
Se 0.731 0.454 0.441
Se 0.535 0.266 0.434
Se 0.529 0.272 0.190
Se 0.178 0.559 0.694
Se 0.178 0.556 0.439
Se 0.816 0.708 0.936
Se 0.817 0.708 0.685
Se 0.032 0.384 0.317
Se 0.618 0.963 0.815
Se 0.412 0.564 0.566
Se 0.421 0.585 0.813
Se 0.609 0.964 0.064
Se 0.030 0.385 0.066
Se 0.285 0.173 0.940
Se 0.295 0.168 0.689
Se 0.446 0.814 0.935
Se 0.447 0.820 0.679
Se 0.723 0.465 0.193
Se 0.727 0.461 0.939
Se 0.530 0.272 0.940
Se 0.532 0.265 0.696
Se 0.177 0.555 0.191
Se 0.177 0.557 0.942
Se 0.816 0.709 0.446
Se 0.815 0.708 0.194
Cl 0.840 0.016 0.655
Cl 0.148 0.831 0.565
Cl 0.988 0.137 0.504
Cl 0.086 0.058 0.726
The shared sites:
1 0.641 0.675 0.326
2 0.317 0.347 0.066
3 0.315 0.348 0.315
4 0.217 0.010 0.574
5 0.651 0.667 0.806
6 0.647 0.676 0.065
7 0.326 0.349 0.565
8 0.315 0.349 0.817

Each line gives the elements on the shared sites in that order, the space group before relaxing if it isn't P1, the number of arrangements that symmetry makes the same as this one, the relaxed volume in Å³/atom, and the energy in meV per atom above the lowest state of LiLaYGe3Se9Cl that the search found. 

La Y La Y La Y Y La, ×1, 30.44, +5.2
Y La Y Y Y La La La, ×1, 30.30, +11.9
La La Y Y La Y La Y, ×1, 30.52, +5.7
Y La La Y La Y La Y, ×1, 30.43, +8.3
La La Y Y La La Y Y, ×1, 30.45, +4.3
Y La La Y La La Y Y, ×1, 30.36, +7.3
La La La Y Y Y Y La, ×1, 30.39, +8.5
Y Y Y Y La La La La, ×1, 30.41, +7.4
Y La La La La Y Y Y, ×1, 30.48, +3.5
La Y Y La Y La La Y, ×1, 30.45, +3.1
Y Y Y La La Y La La, ×1, 30.36, +4.3
Y La Y La Y La Y La, ×1, 30.33, +7.6
Y Y La La Y La La Y, ×1, 30.41, +5.8
La La Y La La Y Y Y, ×1, 30.52, +0.8
Y Y Y La La La Y La, ×1, 30.43, +4.2
Y La Y La Y Y La La, ×1, 30.32, +8.2
Y Y La La Y La Y La, ×1, 30.38, +7.8
La Y La La La Y Y Y, ×1, 30.49, +0.8
Y La Y La Y La La Y, ×1, 30.37, +7.9
La Y Y La Y La Y La, ×1, 30.42, +4.1
Y Y La La Y Y La La, ×1, 30.29, +7.7
La La La La Y Y Y Y, ×1, 30.43, +4.1
Y Y Y La La La La Y, ×1, 30.45, +3.2
La Y Y La Y Y La La, ×1, 30.29, +4.1
La La La Y Y La Y Y, ×1, 30.35, +7.6
Y La La Y La Y Y La, ×1, 30.43, +8.2
La Y Y Y Y La La La, ×1, 30.43, +5.2
Y Y La Y Y La La La, ×1, 30.26, +10.1
La La Y Y La Y Y La, ×1, 30.48, +4.5
La Y La Y La Y La Y, ×1, 30.48, +4.4
La La La Y Y Y La Y, ×1, 30.42, +8.8
La Y La Y La La Y Y, ×1, 30.47, +3.7
La Y Y La La La Y Y, ×1, 30.52, +0.5
Y La La La Y Y La Y, ×1, 30.45, +7.7
La Y La La Y Y Y La, ×1, 30.40, +5.5
La La Y La Y Y La Y, ×1, 30.46, +5.1
Y Y La La La La Y Y, ×1, 30.46, +3.2
La Y Y La La Y La Y, ×1, 30.52, +0.8
Y La La La Y La Y Y, ×1, 30.36, +6.8
Y Y Y La Y La La La, ×1, 30.31, +6.1
Y La Y La La Y Y La, ×1, 30.43, +4.5
La La Y La Y La Y Y, ×1, 30.39, +4.1
Y Y La La La Y La Y, ×1, 30.46, +3.3
Y La Y Y La La Y La, ×1, 30.37, +8.0
La Y La Y Y Y La La, ×1, 30.28, +8.5
Y Y La Y La La La Y, ×1, 30.39, +6.8
La Y Y Y La La La Y, ×1, 30.52, +4.1
Y La Y Y La Y La La, ×1, 30.44, +8.9
La Y La Y Y La Y La, ×1, 30.38, +8.4
La La Y Y Y La La Y, ×1, 30.41, +9.0
Y La La Y Y La La Y, ×1, 30.31, +11.7
La Y Y Y La La Y La, ×1, 30.48, +4.3
Y La La Y Y Y La La, ×1, 30.34, +12.3
La La Y Y Y Y La La, ×1, 30.43, +8.9
Y Y La Y La La Y La, ×1, 30.39, +8.1
Y La Y Y La La La Y, ×1, 30.39, +8.9
La La La Y La Y Y Y, ×1, 30.61, +3.0
La Y Y Y La Y La La, ×1, 30.50, +4.8
Y La La Y Y La Y La, ×1, 30.29, +11.7
La La Y Y Y La Y La, ×1, 30.37, +8.0
Y Y La Y La Y La La, ×1, 30.36, +8.2
La Y La Y Y La La Y, ×1, 30.41, +7.2
La La Y La Y Y Y La, ×1, 30.46, +4.6
Y La Y La La La Y Y, ×1, 30.38, +4.0
La Y La La Y Y La Y, ×1, 30.42, +3.8
Y La La La Y Y Y La, ×1, 30.43, +8.2
Y Y La La La Y Y La, ×1, 30.45, +5.1
Y La Y La La Y La Y, ×1, 30.45, +4.8
La Y La La Y La Y Y, ×1, 30.43, +3.6
La Y Y La La Y Y La, ×1, 30.50, +1.5

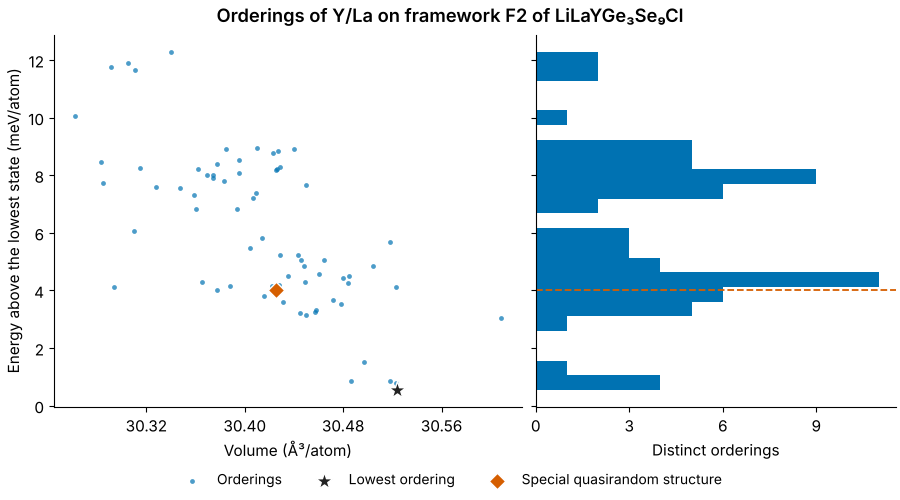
The 70 distinct orderings of Y/La in the 64-atom cell of framework F2 lie from +0.5 to +12.3 meV/atom once relaxed. The special quasirandom structure lies at +4.0. The mean over all arrangements is +6.0.
